# Inelastic neutron scattering: Li5H2NO2, polymorph S27

The nominal charges in Li5H2NO2 are Li +1, H +1, N -3 and O -2.

The phonons here are calculated in the learned interatomic potential that was used for the structure search.

A neutron that creates a phonon loses that phonon's energy, so the scattering at each momentum transfer Q maps the spectrum. For one mode of angular frequency ω and eigenvector e, the strength is |Σ b·exp(−Q·U·Q/2)·(Q·e)/√m|²·(n + 1)·ħ/(2ω). Σ runs over the primitive cell's N atoms, b is the natural element's coherent scattering length in pymatgen's table, U the atom's mean square displacement, m its mass and n the mode's occupation. The dynamical matrix is taken at Q with the atoms' positions in its phases, so e already holds the phase factor through which the atoms interfere. S(Q, E) is the sum of the strengths in an energy bin, averaged over the directions of Q, and divided by N and by the bin's width. Modes under 0.1 THz are left out.

## Polymorph S27

The phonons are the learned potential's, from a supercell of 4200 atoms. In each of 40 shells of Q, 0.25 1/Å thick, 100 vectors were drawn at random. The table gives S(Q, E) in thousandths of fm² per meV and atom, averaged over ranges of Q in 1/Å. Empty rows are skipped. Below the optical modes the scattering comes from few of the vectors, and is the least sure. Warming fills the low modes, but its thermal factor also weakens every one-phonon line, so the warm spectrum can lie under the cold one at high energies.

| Energy (meV) | 20 K, Q 0 to 2 | 20 K, Q 2 to 4 | 20 K, Q 4 to 6 | 20 K, Q 6 to 8 | 20 K, Q 8 to 10 | 300 K, Q 2 to 10 |
| --- | --- | --- | --- | --- | --- | --- |
| 0.0 to 2.6 | 0.3 | 20.5 | 39.0 | 35.1 | 18.6 | 87.7 |
| 2.6 to 5.2 | 0.2 | 8.7 | 13.4 | 29.2 | 21.3 | 64.4 |
| 5.2 to 7.8 | 0.2 | 10.4 | 26.1 | 20.4 | 31.3 | 50.9 |
| 7.8 to 10.3 | 0.2 | 9.7 | 28.4 | 28.3 | 40.4 | 47.1 |
| 10.3 to 12.9 | 0.1 | 5.7 | 26.1 | 18.9 | 39.8 | 42.0 |
| 12.9 to 15.5 | 0.2 | 8.3 | 27.4 | 27.0 | 41.9 | 41.0 |
| 15.5 to 18.1 | 0.4 | 14.3 | 42.8 | 43.0 | 69.0 | 58.9 |
| 18.1 to 20.7 | 0.4 | 12.5 | 34.2 | 43.4 | 63.2 | 49.4 |
| 20.7 to 23.3 | 0.5 | 16.4 | 40.0 | 51.6 | 83.8 | 56.1 |
| 23.3 to 25.9 | 0.7 | 19.9 | 52.0 | 60.0 | 92.9 | 62.8 |
| 25.9 to 28.5 | 0.8 | 21.9 | 57.8 | 70.7 | 103.2 | 68.2 |
| 28.5 to 31.0 | 1.0 | 22.9 | 56.1 | 71.1 | 107.8 | 65.9 |
| 31.0 to 33.6 | 1.0 | 20.9 | 50.6 | 64.9 | 100.4 | 58.9 |
| 33.6 to 36.2 | 1.0 | 19.4 | 47.3 | 61.7 | 89.3 | 51.9 |
| 36.2 to 38.8 | 1.3 | 21.6 | 48.7 | 65.1 | 98.1 | 53.9 |
| 38.8 to 41.4 | 1.3 | 17.3 | 39.6 | 54.8 | 80.9 | 43.9 |
| 41.4 to 44.0 | 1.6 | 19.8 | 44.9 | 57.2 | 91.3 | 47.3 |
| 44.0 to 46.6 | 1.6 | 19.0 | 39.8 | 58.9 | 80.2 | 43.4 |
| 46.6 to 49.1 | 1.6 | 18.5 | 36.5 | 55.7 | 78.5 | 41.1 |
| 49.1 to 51.7 | 2.0 | 20.9 | 41.2 | 62.3 | 85.6 | 44.8 |
| 51.7 to 54.3 | 1.8 | 17.5 | 34.4 | 53.0 | 73.7 | 37.6 |
| 54.3 to 56.9 | 1.7 | 13.3 | 27.8 | 41.5 | 60.8 | 30.2 |
| 56.9 to 59.5 | 1.5 | 11.0 | 22.0 | 33.0 | 43.3 | 22.1 |
| 59.5 to 62.1 | 1.1 | 9.4 | 17.2 | 23.4 | 28.2 | 14.5 |
| 62.1 to 64.7 | 0.8 | 6.5 | 12.3 | 15.8 | 17.9 | 9.4 |
| 64.7 to 67.3 | 0.9 | 5.3 | 11.0 | 14.4 | 16.6 | 8.5 |
| 67.3 to 69.8 | 1.2 | 5.6 | 11.6 | 14.7 | 16.5 | 8.4 |
| 69.8 to 72.4 | 1.1 | 5.0 | 11.3 | 14.1 | 16.2 | 8.2 |
| 72.4 to 75.0 | 1.0 | 3.5 | 9.0 | 11.2 | 13.5 | 6.8 |
| 75.0 to 77.6 | 1.0 | 3.9 | 9.5 | 12.0 | 13.4 | 6.9 |
| 77.6 to 80.2 | 1.1 | 4.1 | 9.6 | 11.9 | 13.1 | 6.7 |
| 80.2 to 82.8 | 1.1 | 4.4 | 9.4 | 11.8 | 12.1 | 6.2 |
| 82.8 to 85.4 | 1.2 | 3.9 | 8.0 | 11.5 | 11.7 | 5.9 |
| 85.4 to 87.9 | 1.5 | 5.1 | 8.6 | 12.5 | 12.9 | 6.5 |
| 87.9 to 90.5 | 1.3 | 3.7 | 7.2 | 9.5 | 9.9 | 4.9 |
| 90.5 to 93.1 | 2.4 | 6.2 | 11.2 | 12.1 | 10.7 | 6.0 |
| 93.1 to 95.7 | 1.0 | 2.7 | 5.5 | 5.4 | 4.7 | 2.6 |
| 95.7 to 98.3 | 0.9 | 2.0 | 3.9 | 4.4 | 3.5 | 1.8 |
| 98.3 to 100.9 | 1.1 | 3.1 | 5.5 | 5.9 | 4.7 | 2.3 |
| 191.4 to 194.0 | 0.6 | 2.4 | 2.6 | 3.2 | 2.2 | 0.8 |
| 194.0 to 196.6 | 0.2 | 1.1 | 0.9 | 1.3 | 0.9 | 0.4 |
| 196.6 to 199.2 | 0.8 | 3.8 | 4.0 | 5.4 | 3.7 | 1.6 |
| 199.2 to 201.8 | 1.1 | 4.4 | 5.0 | 7.9 | 5.4 | 3.2 |
| 201.8 to 204.3 | 1.2 | 3.7 | 5.2 | 6.9 | 5.5 | 3.3 |
| 421.6 to 424.2 | 0.5 | 2.4 | 3.6 | 7.6 | 5.9 | 3.3 |
| 426.8 to 429.4 | 0.7 | 3.2 | 4.8 | 10.0 | 7.1 | 3.1 |
| 429.4 to 432.0 | 0.3 | 1.4 | 3.6 | 5.8 | 5.1 | 2.4 |
| 432.0 to 434.6 | 0.3 | 0.9 | 2.4 | 4.1 | 3.7 | 1.6 |
| 434.6 to 437.1 | 0.3 | 1.1 | 4.1 | 6.1 | 5.5 | 2.2 |
| 437.1 to 439.7 | 0.2 | 0.6 | 1.9 | 2.9 | 2.4 | 0.7 |
| 439.7 to 442.3 | 0.2 | 0.5 | 1.8 | 2.7 | 2.2 | 0.7 |

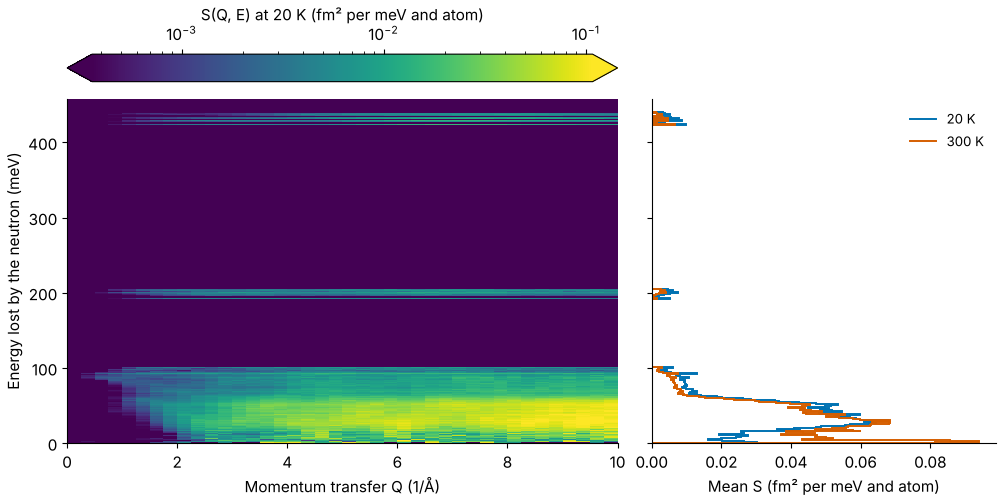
The coherent one-phonon scattering by a powder of S27 at 20 K (left, on a logarithmic scale), and its mean over Q from 2 to 10 1/Å at two temperatures (right). The speckle comes from sampling 100 vectors in each shell of Q.

These are the peaks of the mean spectrum at 20 K. A peak is a bin, 1.29 meV wide, that stands over three combined standard errors above the dip between it and any higher one. The search starts after the first bin that lies wholly above 0.1 THz, and at most the ten highest are listed.

| Energy (meV) | THz | S (fm² per meV and atom) | Standard error of S over ten batches of directions |
| --- | --- | --- | --- |
| 9.7 | 2.35 | 0.0277 | ±0.0017 |
| 17.5 | 4.22 | 0.0425 | ±0.0016 |
| 30.4 | 7.35 | 0.0680 | ±0.0009 |
| 38.2 | 9.23 | 0.0597 | ±0.0010 |
| 42.0 | 10.16 | 0.0547 | ±0.0008 |
| 51.1 | 12.35 | 0.0534 | ±0.0007 |
| 69.2 | 16.73 | 0.0131 | ±0.0002 |
| 77.0 | 18.61 | 0.0101 | ±0.0001 |
| 87.3 | 21.11 | 0.0106 | ±0.0003 |
| 92.5 | 22.36 | 0.0130 | ±0.0003 |

## Limits

As a test, six supercells were drawn from the harmonic phonons' own distribution of displacements, with zero-point motion. This is the rms force that the harmonic constants miss in them, as a share of the whole, at the first of 100, 300 and 600 K where it passes 40%. The test's supercell is smaller than the phonons', and has harmonic constants of its own. A large share need not shift an element's mean frequency much.

| T (K) | All atoms of S27 | H | Li | N | O |
| --- | --- | --- | --- | --- | --- |
| 100 | 63% | 69% | 25% | 65% | 26% |

The bars cover the sampling alone. Incoherent scattering, absorption, scattering by several phonons and the modes' widths are left out, as is which Q and E an instrument can reach. With the force constants interpolated between the supercell's own wave vectors, S27 has imaginary modes down to 1.89i THz, which are left out of any sum that meets them. At q = (−1/2, 0, 0) in the conventional cell's reciprocal axes, interpolation gives 1.89i THz, and a supercell that holds that wave vector gives 1.76i THz. So the structure may distort when cold, and values that hang on the lowest modes are unsure. In S27 63% of the rms force at 100 K isn't harmonic, so its values at that temperature and above are rough. No separate long-range electric term is added to the phonons, so the splitting of longitudinal from transverse optical modes is missing at Γ and rough near it. Ordinary hydrogen scatters mostly incoherently, so a measured spectrum would follow its own motion instead.
